# Polymorphs under pressure: Na3Hg2HN6O19, polymorph F1

DFT here is VASP in r²SCAN+rVV10.

The nominal charges in Na3Hg2HN6O19 are Na +1, Hg +2, H +1, N +5 and O -2.

## The polymorphs of Na3Hg2HN6O19 under pressure

Pressure favours the denser polymorph, since its free energy rises at a rate equal to its volume. All are counted from F1, which has the lowest free energy at 300 K among those calculated in DFT, though it need not have the lowest static energy. To first order, one that lies ΔF above it and differs in volume by ΔV overtakes it at P = −ΔF/ΔV, where one GPa times one Å³ is 6.2415 meV. The static energy ΔE gives a second estimate, without vibrations or the orderings' entropy.

No new runs are needed for this. A static energy is that of the polymorph's lowest state, as it was relaxed for the ranking in r²SCAN+rVV10, with no spin–orbit coupling, and a volume is the mean over its states by their shares at 300 K. The free energies are those of the polymorphs' ranking, which adds the learned potential's harmonic vibrations and the orderings' entropy to DFT's energies. A relaxation settles a volume only roughly, so a ΔV within a chosen 0.5%, here 0.06 Å³/atom, is taken to leave the crossing unresolved.

| polymorph | volume (Å³/atom) | ΔV (Å³/atom) | ΔF at 300 K (meV/atom) | static ΔE (meV/atom) | crossing at 300 K (GPa) | static crossing (GPa) |
| --- | --- | --- | --- | --- | --- | --- |
| F1 | 12.060 | 0.000 | 0.00 | 0.00 | — | — |
| S8 | 12.034 | -0.026 | +1.14 | +2.37 | unresolved | unresolved |
| S2 | 12.062 | +0.002 | +1.47 | +1.20 | unresolved | unresolved |
| S4 | 12.025 | -0.035 | +1.53 | +1.27 | unresolved | unresolved |
| S16 | 12.199 | +0.139 | +2.91 | +4.33 | none | none |
| S17 | 12.068 | +0.008 | +2.94 | +3.50 | unresolved | unresolved |
| S14 | 12.158 | +0.098 | +3.34 | +4.18 | none | none |
| S35 | 12.189 | +0.129 | +3.97 | +5.98 | none | none |
| S15 | 12.142 | +0.082 | +4.19 | +4.42 | none | none |
| S46 | 12.330 | +0.270 | +4.98 | +7.40 | none | none |
| S67 | 12.091 | +0.031 | +5.03 | +7.34 | unresolved | unresolved |
| S80 | 12.260 | +0.200 | +5.75 | +8.32 | none | none |
| S88 | 12.564 | +0.504 | +8.33 | +11.10 | none | none |
| S113 | 12.397 | +0.337 | +9.81 | +11.64 | none | none |
| S243 | 12.680 | +0.620 | +12.82 | +17.09 | none | none |
| S358 | 12.701 | +0.641 | +16.56 | +20.45 | none | none |

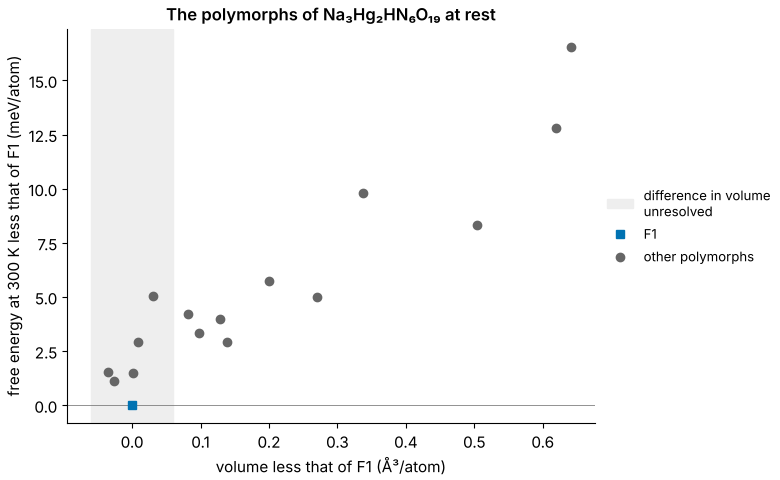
Each polymorph's free energy at 300 K against its static volume, both counted from those of F1. Pressure favours the points to the left.

First order neglects that two polymorphs may compress differently, so it holds only at a pressure that is small beside the bulk modulus. That of F1 is 27.4 GPa, and the order is followed to a fifth of it, 5.5 GPa. No polymorph that is more than 0.5% denser overtakes F1 at 300 K up to 5.5 GPa. Allowing for a volume that is up to 0.06 Å³/atom smaller than calculated, S8, S2 and S4 might overtake F1 below 5.5 GPa.

### How far to trust it

The thermal terms are the learned potential's and harmonic, which is poor for a polymorph with soft modes, and nothing here measures their error. The volumes are static ones at rest, so thermal expansion is left out. Only polymorphs that were calculated in DFT are compared, so a denser one that is high at rest would be missed, and so would decomposition into other compounds.
